# Raman spectra of a single crystal: Cd5Bi6PbO18F6, polymorph F1

The nominal charges in Cd5Bi6PbO18F6 are Cd +2, Bi +5, Pb +2, O -2 and F -1.

## Ordering F1-1 (P1)

It stands for 60% of the polymorph at 300 K. Its modes are its own, so what follows isn't averaged with other orderings.

The modes are from r²SCAN+rVV10, and the response to a field from HSE06, in our DFT code. The log of the vibrations tells of the spins.

A single crystal shows a mode's Raman tensor entry by entry. With the laser polarised along i and the analyser along j, a line's area goes as the square of the entry ij, summed over a degenerate mode's partners, times (ν₀ − ν)⁴ (n + 1)/ν, as in a powder. The tensors are those calculated for the Raman spectrum, in the Cartesian axes of the relaxed cell, and are printed in its log.

The largest area is that of the mode at 37 cm⁻¹ (A) in the geometry xx, where the squared entry is 0.2156 Å⁴/amu. With that as 100, at 532 nm and 300 K, the areas are:

| cm⁻¹ | Symmetry | xx | yy | zz | yz | xz | xy |
| --- | --- | --- | --- | --- | --- | --- | --- |
| 37.5 | A | 100.0 | 21.9 | 8.5 | 1.6 | 9.2 | 0.3 |
| 40.1 | A | 12.6 | 0.8 | 25.1 | 1.2 | 8.6 | 1.5 |
| 44.4 | A | 8.1 | 3.9 | 4.2 | 1.0 | 8.7 | 2.3 |
| 48.8 | A | 15.8 | 15.5 | 16.4 | 22.8 | 18.0 | 1.6 |
| 51.2 | A | 7.1 | 7.0 | 40.6 | 0.6 | 19.4 | 0.2 |
| 53.6 | A | 0.0 | 4.0 | 10.4 | 22.1 | 2.2 | 0.4 |
| 54.0 | A | 4.4 | 3.5 | 72.7 | 12.2 | 13.5 | 25.8 |
| 60.4 | A | 4.5 | 1.7 | 0.1 | 0.5 | 1.5 | 5.8 |
| 62.0 | A | 4.7 | 0.3 | 12.5 | 0.0 | 2.2 | 4.5 |
| 62.6 | A | 26.5 | 9.0 | 20.4 | 3.6 | 3.2 | 5.3 |
| 69.2 | A | 12.2 | 41.5 | 0.2 | 1.8 | 0.1 | 6.1 |
| 73.4 | A | 2.0 | 11.9 | 1.2 | 3.0 | 0.4 | 0.0 |
| 74.9 | A | 0.6 | 27.5 | 0.5 | 0.5 | 0.3 | 0.0 |
| 78.6 | A | 4.4 | 2.0 | 12.8 | 0.0 | 2.2 | 8.0 |
| 80.9 | A | 0.6 | 1.5 | 4.3 | 0.0 | 3.6 | 0.1 |
| 82.6 | A | 0.7 | 7.3 | 0.7 | 0.2 | 4.7 | 1.6 |
| 85.5 | A | 0.1 | 0.0 | 4.0 | 0.1 | 0.6 | 1.1 |
| 86.0 | A | 0.1 | 0.1 | 2.9 | 0.1 | 0.1 | 1.8 |
| 91.6 | A | 12.2 | 37.8 | 15.3 | 0.1 | 1.8 | 3.3 |
| 93.1 | A | 0.0 | 5.8 | 1.3 | 2.9 | 0.8 | 0.1 |
| 97.1 | A | 1.9 | 7.3 | 5.8 | 0.0 | 6.8 | 0.8 |
| 98.3 | A | 5.9 | 8.7 | 0.1 | 0.2 | 0.6 | 2.1 |
| 100.1 | A | 21.9 | 4.9 | 13.7 | 0.7 | 0.1 | 0.7 |
| 101.5 | A | 4.6 | 2.2 | 7.0 | 0.0 | 1.3 | 0.1 |
| 104.8 | A | 2.9 | 5.3 | 8.6 | 0.0 | 1.7 | 11.6 |
| 109.0 | A | 2.7 | 0.3 | 0.9 | 1.1 | 3.6 | 6.8 |
| 111.4 | A | 1.1 | 2.7 | 0.0 | 0.5 | 0.7 | 0.2 |
| 114.7 | A | 0.7 | 0.0 | 4.1 | 0.3 | 0.4 | 1.9 |
| 116.3 | A | 4.2 | 6.4 | 3.9 | 0.7 | 5.3 | 0.7 |
| 121.1 | A | 46.0 | 23.2 | 3.9 | 2.8 | 0.5 | 7.6 |
| 124.1 | A | 1.8 | 5.1 | 7.2 | 0.8 | 2.2 | 0.3 |
| 125.0 | A | 0.4 | 12.2 | 0.3 | 0.4 | 1.1 | 0.4 |
| 129.3 | A | 1.3 | 39.1 | 0.8 | 0.1 | 0.8 | 9.5 |
| 133.9 | A | 0.8 | 24.4 | 2.1 | 0.2 | 0.1 | 0.3 |
| 134.7 | A | 0.4 | 2.2 | 8.1 | 0.4 | 0.0 | 1.5 |
| 135.9 | A | 0.5 | 3.4 | 3.0 | 0.0 | 1.6 | 0.3 |
| 138.5 | A | 3.3 | 0.5 | 11.2 | 0.0 | 4.8 | 0.4 |
| 144.6 | A | 4.2 | 13.0 | 1.0 | 0.3 | 0.8 | 0.0 |
| 145.7 | A | 0.6 | 15.2 | 1.8 | 0.0 | 0.0 | 9.3 |
| 149.5 | A | 3.8 | 0.0 | 2.1 | 1.3 | 7.2 | 1.2 |
| 150.5 | A | 4.1 | 41.6 | 8.0 | 0.1 | 0.9 | 3.3 |
| 157.9 | A | 4.9 | 33.9 | 1.4 | 0.5 | 1.0 | 16.8 |
| 159.7 | A | 20.4 | 13.7 | 1.6 | 1.6 | 0.1 | 7.7 |
| 164.2 | A | 2.4 | 0.6 | 0.5 | 0.1 | 0.2 | 0.0 |
| 165.9 | A | 0.1 | 1.4 | 7.9 | 0.0 | 0.7 | 4.5 |
| 169.6 | A | 0.5 | 1.1 | 7.6 | 0.3 | 1.2 | 0.8 |
| 175.3 | A | 12.7 | 20.5 | 34.5 | 1.0 | 3.8 | 0.0 |
| 177.5 | A | 1.0 | 0.8 | 0.5 | 0.0 | 0.7 | 0.7 |
| 179.6 | A | 0.3 | 18.7 | 2.4 | 0.1 | 0.0 | 0.1 |
| 183.4 | A | 15.7 | 0.1 | 4.8 | 0.0 | 0.2 | 2.4 |
| 186.9 | A | 0.1 | 3.7 | 0.7 | 0.8 | 0.0 | 0.7 |
| 193.0 | A | 0.1 | 0.0 | 0.2 | 0.5 | 4.4 | 0.3 |
| 203.3 | A | 9.7 | 4.4 | 3.1 | 0.0 | 5.4 | 0.1 |
| 212.4 | A | 14.7 | 1.8 | 7.7 | 0.1 | 1.2 | 0.2 |
| 216.6 | A | 2.6 | 11.4 | 0.0 | 0.6 | 0.2 | 1.4 |
| 222.3 | A | 0.0 | 0.3 | 1.4 | 0.3 | 0.2 | 5.3 |
| 227.5 | A | 3.0 | 0.4 | 0.2 | 0.0 | 0.1 | 0.4 |
| 232.8 | A | 0.9 | 0.6 | 0.7 | 0.0 | 0.1 | 2.3 |
| 235.1 | A | 5.7 | 5.9 | 0.2 | 0.2 | 0.1 | 7.6 |
| 237.6 | A | 0.1 | 22.7 | 5.5 | 0.2 | 0.4 | 1.0 |
| 240.1 | A | 7.9 | 41.4 | 0.1 | 0.1 | 1.6 | 3.6 |
| 252.2 | A | 16.1 | 17.6 | 1.1 | 0.0 | 0.2 | 11.1 |
| 254.3 | A | 0.0 | 0.0 | 3.7 | 0.0 | 0.5 | 1.1 |
| 262.9 | A | 0.1 | 25.0 | 0.0 | 0.1 | 3.3 | 1.2 |
| 269.4 | A | 3.1 | 3.7 | 0.0 | 0.2 | 0.0 | 0.5 |
| 281.5 | A | 11.9 | 0.2 | 1.0 | 0.8 | 0.0 | 0.2 |
| 283.1 | A | 1.3 | 2.9 | 0.9 | 0.0 | 1.2 | 1.6 |
| 295.3 | A | 6.1 | 1.2 | 1.3 | 0.2 | 0.8 | 5.6 |
| 312.4 | A | 11.1 | 0.0 | 5.8 | 0.1 | 2.5 | 0.0 |
| 327.7 | A | 6.4 | 1.7 | 2.6 | 1.0 | 0.1 | 2.3 |
| 335.7 | A | 0.1 | 4.2 | 0.1 | 0.0 | 2.4 | 0.0 |
| 341.4 | A | 0.2 | 10.1 | 0.7 | 0.2 | 0.1 | 1.5 |
| 349.3 | A | 9.2 | 12.3 | 1.4 | 0.3 | 5.5 | 0.8 |
| 357.3 | A | 24.8 | 0.8 | 4.1 | 0.1 | 0.5 | 0.2 |
| 364.7 | A | 8.1 | 0.0 | 0.0 | 0.5 | 0.7 | 0.1 |
| 368.0 | A | 11.2 | 0.4 | 2.8 | 0.5 | 4.3 | 1.0 |
| 377.6 | A | 1.3 | 1.9 | 0.6 | 0.2 | 0.6 | 1.6 |
| 384.9 | A | 0.0 | 1.3 | 3.4 | 0.2 | 0.1 | 1.3 |
| 390.3 | A | 16.8 | 0.4 | 3.9 | 0.0 | 1.7 | 0.8 |
| 400.8 | A | 19.3 | 0.6 | 0.3 | 0.6 | 0.2 | 1.1 |
| 402.3 | A | 0.2 | 0.1 | 0.2 | 0.5 | 0.0 | 0.8 |
| 409.9 | A | 0.1 | 0.6 | 0.3 | 0.2 | 1.0 | 0.0 |
| 415.8 | A | 0.5 | 2.8 | 1.6 | 0.9 | 0.1 | 2.0 |
| 423.0 | A | 6.6 | 0.8 | 0.0 | 0.9 | 0.2 | 0.2 |
| 431.0 | A | 0.0 | 1.0 | 0.1 | 0.0 | 0.5 | 1.2 |
| 446.1 | A | 1.1 | 5.2 | 0.8 | 0.0 | 0.5 | 0.6 |
| 465.5 | A | 11.1 | 1.1 | 0.7 | 2.4 | 0.0 | 0.4 |
| 474.4 | A | 0.0 | 0.5 | 0.1 | 0.0 | 0.1 | 0.5 |
| 477.3 | A | 0.6 | 0.0 | 0.1 | 0.2 | 0.0 | 0.5 |
| 485.6 | A | 1.1 | 1.4 | 1.7 | 0.1 | 0.1 | 0.0 |
| 489.7 | A | 1.6 | 0.5 | 0.1 | 0.0 | 0.7 | 1.5 |
| 497.5 | A | 15.7 | 25.8 | 11.7 | 0.0 | 0.6 | 0.0 |
| 504.7 | A | 16.4 | 18.0 | 7.0 | 0.1 | 0.0 | 0.3 |
| 513.9 | A | 6.8 | 8.5 | 3.1 | 0.2 | 1.3 | 0.0 |
| 521.6 | A | 0.0 | 0.0 | 2.0 | 1.0 | 0.0 | 0.1 |
| 530.1 | A | 0.0 | 0.7 | 0.0 | 1.1 | 0.0 | 0.4 |
| 554.3 | A | 0.1 | 0.0 | 0.5 | 0.6 | 0.5 | 0.0 |
| 562.4 | A | 67.1 | 92.1 | 24.2 | 0.3 | 0.9 | 0.3 |
| 569.8 | A | 0.0 | 3.2 | 0.0 | 0.9 | 0.2 | 0.3 |
| 575.7 | A | 0.9 | 1.3 | 6.0 | 0.3 | 0.1 | 0.7 |
| 600.4 | A | 0.2 | 2.1 | 0.3 | 0.2 | 0.0 | 2.0 |
| 620.1 | A | 4.9 | 2.2 | 2.9 | 0.1 | 0.2 | 2.2 |
| 636.3 | A | 0.7 | 3.4 | 3.3 | 0.1 | 0.1 | 0.1 |
| 1585.6 | A | 17.2 | 3.8 | 23.0 | 0.1 | 4.6 | 0.1 |
| 1590.8 | A | 5.6 | 16.6 | 7.7 | 1.4 | 0.3 | 0.1 |

The polar modes' values are for transverse waves, and a geometry that makes a longitudinal or an oblique wave would shift them.

The Raman tensors are static ones, which hold for a laser well below the crystal's electronic transitions. On its k-mesh, r²SCAN+rVV10 gives a gap of 1.70 eV and a smallest direct gap of 1.72 eV. The HSE06 run for the field gives a gap of 2.91 eV on its own mesh. The laser's 2.33 eV lies within the range of these gaps, so the light may be absorbed, and the scattering may be resonant or nearly so.

These gaps are only a guide to where absorption starts, since semilocal functionals tend to make gaps too small, a k-mesh can miss the band edges, and excitons are left out. The modes' frequencies and symmetries don't depend on the laser, but the strengths are those of scattering far from resonance, and a spectrum measured with this laser may have different ones.

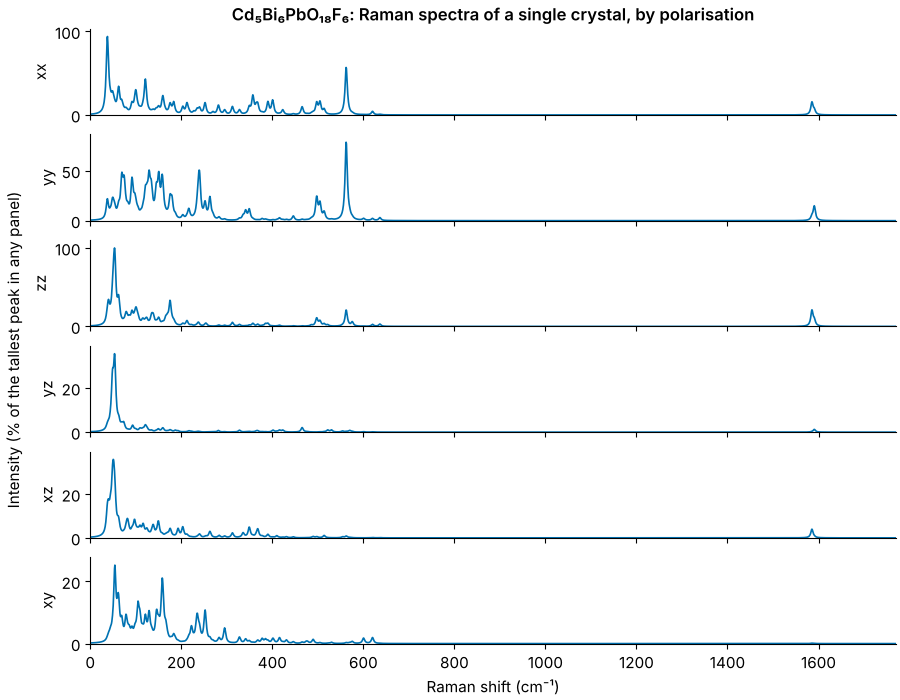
The Raman spectra of a single crystal of ordering F1-1 (P1) at 532 nm and 300 K, with resonance left out. Each panel's two letters are the Cartesian axes along which the incoming and the scattered light are polarised, and each has its own scale. Lines are drawn 6 cm⁻¹ wide.

## Ordering F1-6 (P1)

It stands for 40% of the polymorph at 300 K. Its modes are its own, so what follows isn't averaged with other orderings.

The modes are from r²SCAN+rVV10, and the response to a field from HSE06, in our DFT code. The log of the vibrations tells of the spins.

A single crystal shows a mode's Raman tensor entry by entry. With the laser polarised along i and the analyser along j, a line's area goes as the square of the entry ij, summed over a degenerate mode's partners, times (ν₀ − ν)⁴ (n + 1)/ν, as in a powder. The tensors are those calculated for the Raman spectrum, in the Cartesian axes of the relaxed cell, and are printed in its log.

The largest area is that of the mode at 595 cm⁻¹ (A) in the geometry yy, where the squared entry is 21.6495 Å⁴/amu. With that as 100, at 532 nm and 300 K, the areas are:

| cm⁻¹ | Symmetry | xx | yy | zz | yz | xz | xy |
| --- | --- | --- | --- | --- | --- | --- | --- |
| 40.3 | A | 0.1 | 25.9 | 0.0 | 3.5 | 0.0 | 8.4 |
| 41.3 | A | 12.0 | 0.1 | 2.2 | 1.7 | 0.1 | 6.0 |
| 44.5 | A | 23.2 | 12.6 | 16.0 | 2.7 | 2.1 | 7.0 |
| 47.2 | A | 1.2 | 1.1 | 33.6 | 0.0 | 1.1 | 8.6 |
| 51.5 | A | 9.6 | 0.0 | 2.8 | 6.0 | 1.4 | 3.4 |
| 55.6 | A | 1.4 | 0.9 | 10.2 | 0.1 | 0.7 | 5.7 |
| 62.0 | A | 29.0 | 0.0 | 7.0 | 3.0 | 0.1 | 0.3 |
| 64.1 | A | 21.6 | 3.1 | 0.0 | 14.2 | 0.5 | 1.4 |
| 68.0 | A | 5.1 | 4.5 | 0.6 | 3.3 | 1.6 | 2.2 |
| 70.6 | A | 8.9 | 21.9 | 20.9 | 0.4 | 4.3 | 2.2 |
| 73.1 | A | 28.0 | 8.9 | 0.9 | 2.4 | 1.4 | 1.9 |
| 79.1 | A | 23.8 | 83.7 | 9.8 | 0.2 | 1.8 | 6.5 |
| 79.8 | A | 1.2 | 0.7 | 20.0 | 0.7 | 6.0 | 0.0 |
| 82.1 | A | 0.1 | 8.9 | 0.6 | 0.0 | 1.7 | 0.9 |
| 82.8 | A | 2.3 | 1.2 | 19.4 | 2.0 | 8.8 | 0.1 |
| 86.2 | A | 2.5 | 6.9 | 7.3 | 0.3 | 2.9 | 4.2 |
| 87.2 | A | 4.4 | 0.9 | 54.1 | 0.6 | 0.0 | 5.5 |
| 90.1 | A | 14.7 | 0.2 | 0.0 | 0.1 | 0.7 | 4.9 |
| 91.9 | A | 40.2 | 22.0 | 0.0 | 0.1 | 1.4 | 0.3 |
| 96.3 | A | 3.8 | 11.1 | 22.2 | 1.9 | 2.3 | 5.3 |
| 98.7 | A | 2.1 | 7.3 | 0.2 | 0.1 | 1.0 | 4.5 |
| 102.9 | A | 13.0 | 4.0 | 3.9 | 0.1 | 0.8 | 1.1 |
| 104.6 | A | 15.2 | 5.9 | 1.5 | 1.3 | 0.0 | 3.1 |
| 106.3 | A | 0.0 | 0.2 | 15.9 | 3.7 | 2.3 | 0.6 |
| 107.2 | A | 67.4 | 7.2 | 0.4 | 0.2 | 0.6 | 1.4 |
| 114.1 | A | 1.2 | 14.1 | 20.2 | 0.0 | 3.4 | 3.1 |
| 115.7 | A | 22.2 | 18.0 | 0.6 | 0.1 | 1.3 | 2.9 |
| 116.2 | A | 59.8 | 49.5 | 16.6 | 0.0 | 0.7 | 0.1 |
| 117.8 | A | 6.3 | 0.0 | 7.2 | 0.3 | 0.6 | 1.2 |
| 119.7 | A | 3.5 | 0.2 | 12.5 | 0.0 | 13.7 | 1.4 |
| 125.4 | A | 0.3 | 4.2 | 0.5 | 0.8 | 0.1 | 2.7 |
| 126.4 | A | 23.6 | 11.7 | 0.0 | 1.3 | 0.1 | 0.6 |
| 130.5 | A | 6.6 | 0.1 | 0.1 | 0.1 | 3.4 | 0.0 |
| 132.1 | A | 12.9 | 29.9 | 0.1 | 0.4 | 2.2 | 1.7 |
| 133.5 | A | 1.5 | 0.0 | 5.2 | 0.1 | 0.9 | 6.4 |
| 140.2 | A | 1.0 | 2.3 | 0.3 | 1.1 | 5.4 | 0.2 |
| 142.9 | A | 16.0 | 16.1 | 19.5 | 0.4 | 0.1 | 0.6 |
| 147.4 | A | 5.3 | 4.3 | 0.3 | 0.2 | 4.4 | 6.3 |
| 148.1 | A | 0.1 | 0.1 | 6.9 | 4.5 | 0.0 | 0.6 |
| 150.5 | A | 1.7 | 9.3 | 0.6 | 0.1 | 2.3 | 3.3 |
| 157.1 | A | 25.3 | 55.9 | 1.3 | 0.1 | 0.1 | 11.3 |
| 157.8 | A | 0.1 | 0.0 | 0.9 | 1.3 | 0.5 | 0.0 |
| 162.2 | A | 1.1 | 6.7 | 0.2 | 0.5 | 0.5 | 16.1 |
| 164.5 | A | 0.9 | 5.5 | 0.3 | 0.4 | 0.6 | 1.9 |
| 168.9 | A | 2.2 | 0.5 | 42.5 | 1.1 | 0.2 | 6.4 |
| 170.7 | A | 0.0 | 0.6 | 0.6 | 1.1 | 0.1 | 3.7 |
| 179.0 | A | 9.1 | 0.3 | 0.9 | 0.9 | 2.6 | 0.6 |
| 182.8 | A | 0.3 | 11.3 | 1.4 | 0.2 | 0.2 | 1.5 |
| 186.2 | A | 19.8 | 2.7 | 0.7 | 0.7 | 0.8 | 0.8 |
| 190.1 | A | 28.8 | 42.9 | 33.5 | 0.1 | 0.2 | 0.3 |
| 196.6 | A | 15.4 | 0.4 | 13.4 | 0.9 | 3.1 | 8.3 |
| 203.1 | A | 3.1 | 13.7 | 0.1 | 0.0 | 0.1 | 0.0 |
| 207.6 | A | 1.5 | 0.3 | 0.0 | 0.2 | 0.4 | 9.3 |
| 210.9 | A | 64.3 | 50.6 | 0.2 | 0.0 | 3.7 | 0.1 |
| 219.7 | A | 0.6 | 12.8 | 1.9 | 1.6 | 0.7 | 0.1 |
| 224.6 | A | 0.9 | 1.8 | 0.1 | 0.1 | 1.5 | 2.1 |
| 226.3 | A | 1.1 | 2.7 | 0.5 | 0.1 | 3.6 | 13.3 |
| 235.4 | A | 1.4 | 15.5 | 1.3 | 0.0 | 1.5 | 4.9 |
| 243.2 | A | 0.9 | 1.7 | 0.3 | 3.7 | 0.1 | 0.0 |
| 248.9 | A | 0.0 | 4.2 | 0.6 | 0.1 | 0.7 | 1.1 |
| 254.2 | A | 3.8 | 1.3 | 0.1 | 0.1 | 0.8 | 8.1 |
| 260.4 | A | 2.7 | 14.9 | 2.3 | 0.9 | 0.2 | 3.1 |
| 264.7 | A | 5.2 | 28.5 | 0.3 | 0.3 | 0.0 | 6.0 |
| 272.4 | A | 0.6 | 21.1 | 0.0 | 0.7 | 0.1 | 0.4 |
| 277.4 | A | 0.0 | 13.5 | 0.3 | 0.2 | 0.0 | 0.4 |
| 285.2 | A | 0.0 | 22.1 | 6.0 | 3.8 | 0.0 | 0.1 |
| 295.5 | A | 5.7 | 0.0 | 0.0 | 0.0 | 1.9 | 1.1 |
| 304.1 | A | 6.3 | 6.5 | 0.1 | 0.3 | 3.9 | 0.0 |
| 315.0 | A | 15.8 | 18.4 | 0.8 | 0.0 | 1.0 | 0.1 |
| 318.6 | A | 4.6 | 2.4 | 0.3 | 1.7 | 1.6 | 2.3 |
| 330.4 | A | 1.2 | 25.7 | 9.3 | 0.5 | 0.0 | 0.6 |
| 336.0 | A | 1.0 | 3.5 | 0.1 | 0.2 | 0.0 | 1.9 |
| 341.1 | A | 11.9 | 0.2 | 0.7 | 0.0 | 17.5 | 7.9 |
| 342.9 | A | 0.4 | 5.2 | 1.4 | 0.6 | 0.1 | 0.1 |
| 351.3 | A | 0.8 | 1.2 | 0.4 | 0.5 | 1.5 | 0.2 |
| 356.1 | A | 0.2 | 1.2 | 0.0 | 1.7 | 0.1 | 0.9 |
| 359.8 | A | 35.3 | 7.1 | 0.1 | 0.7 | 0.2 | 4.9 |
| 365.7 | A | 0.2 | 4.3 | 0.0 | 0.4 | 0.3 | 0.3 |
| 370.0 | A | 42.2 | 12.6 | 2.6 | 0.1 | 0.4 | 20.1 |
| 386.0 | A | 5.8 | 24.8 | 1.7 | 1.3 | 0.3 | 10.0 |
| 392.0 | A | 2.5 | 16.9 | 0.9 | 0.0 | 0.8 | 0.0 |
| 406.8 | A | 10.2 | 3.0 | 0.0 | 0.9 | 1.4 | 0.3 |
| 407.7 | A | 0.4 | 1.4 | 0.0 | 0.3 | 1.6 | 2.1 |
| 417.2 | A | 5.9 | 6.2 | 6.3 | 0.2 | 0.6 | 5.5 |
| 420.1 | A | 3.4 | 1.2 | 0.1 | 0.0 | 0.1 | 2.7 |
| 437.1 | A | 1.1 | 0.0 | 6.4 | 0.2 | 1.4 | 0.5 |
| 444.7 | A | 1.9 | 0.0 | 0.0 | 0.2 | 0.1 | 0.4 |
| 448.5 | A | 0.8 | 0.7 | 0.6 | 0.8 | 0.4 | 5.5 |
| 464.9 | A | 13.5 | 8.4 | 0.6 | 0.0 | 0.8 | 0.8 |
| 467.2 | A | 18.5 | 9.8 | 4.8 | 0.3 | 0.1 | 0.0 |
| 485.9 | A | 4.0 | 1.6 | 1.6 | 0.0 | 2.4 | 0.1 |
| 493.9 | A | 4.6 | 0.0 | 0.5 | 0.0 | 0.4 | 0.0 |
| 500.7 | A | 3.5 | 13.5 | 0.4 | 1.9 | 3.4 | 0.3 |
| 506.2 | A | 25.4 | 2.5 | 2.6 | 0.0 | 1.1 | 3.0 |
| 512.8 | A | 2.1 | 50.9 | 1.0 | 0.5 | 0.6 | 1.2 |
| 524.8 | A | 3.8 | 11.6 | 3.1 | 0.0 | 0.1 | 0.0 |
| 534.1 | A | 15.9 | 8.0 | 12.3 | 0.0 | 0.4 | 2.1 |
| 546.5 | A | 53.4 | 23.3 | 16.8 | 1.0 | 0.8 | 0.1 |
| 550.2 | A | 0.6 | 1.0 | 8.2 | 1.7 | 0.1 | 0.2 |
| 558.8 | A | 29.1 | 11.1 | 6.5 | 0.0 | 0.0 | 1.6 |
| 575.1 | A | 77.4 | 49.4 | 29.5 | 0.2 | 0.2 | 1.1 |
| 578.3 | A | 13.9 | 45.5 | 8.2 | 2.7 | 1.0 | 0.1 |
| 595.3 | A | 12.0 | 100.0 | 2.9 | 0.2 | 0.2 | 3.8 |
| 1569.4 | A | 39.4 | 6.4 | 63.8 | 0.0 | 6.6 | 0.0 |
| 1579.2 | A | 9.5 | 10.7 | 6.5 | 0.7 | 0.0 | 0.0 |

The polar modes' values are for transverse waves, and a geometry that makes a longitudinal or an oblique wave would shift them.

The Raman tensors are static ones, which hold for a laser well below the crystal's electronic transitions. On its k-mesh, r²SCAN+rVV10 gives a gap of 1.44 eV and a smallest direct gap of 1.45 eV. The HSE06 run for the field gives a gap of 2.56 eV on its own mesh. The laser's 2.33 eV lies within the range of these gaps, so the light may be absorbed, and the scattering may be resonant or nearly so.

These gaps are only a guide to where absorption starts, since semilocal functionals tend to make gaps too small, a k-mesh can miss the band edges, and excitons are left out. The modes' frequencies and symmetries don't depend on the laser, but the strengths are those of scattering far from resonance, and a spectrum measured with this laser may have different ones.

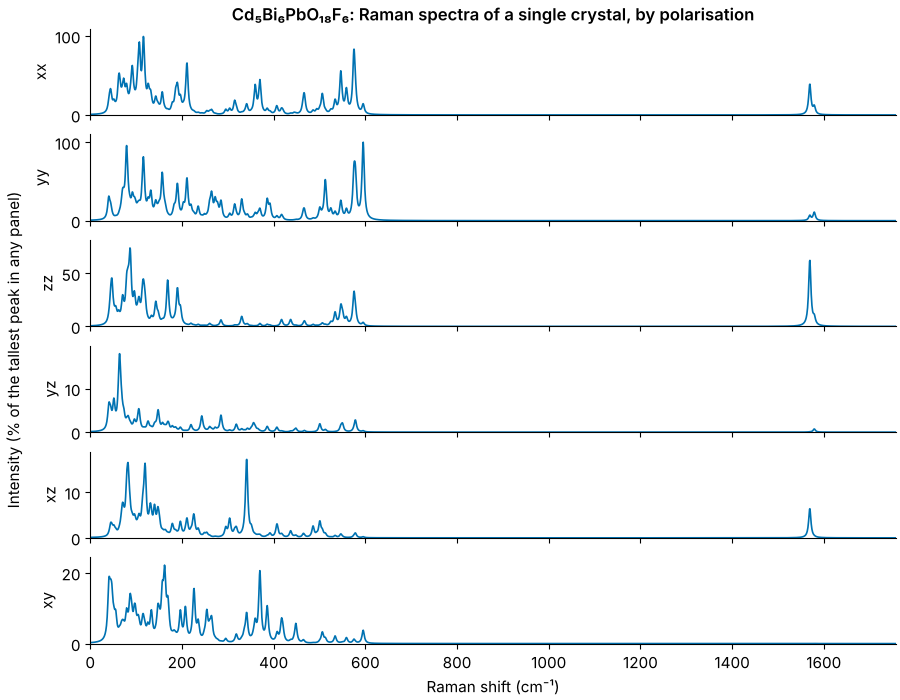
The Raman spectra of a single crystal of ordering F1-6 (P1) at 532 nm and 300 K, with resonance left out. Each panel's two letters are the Cartesian axes along which the incoming and the scattered light are polarised, and each has its own scale. Lines are drawn 6 cm⁻¹ wide.
